# The statistical mechanics of Y2V4Cu3O16

The nominal charges in Y2V4Cu3O16 are Y +3, V +5, Cu +2 and O -2. This works out the orderings within each of its polymorphs, which polymorph is lowest at each temperature, and whether it would split into other compounds. These energies come from a learned interatomic potential, not from DFT, and are for static structures at zero pressure. Heights are in meV per atom above the lowest state that the search found. A structure is given by its space group, its conventional cell in Å and degrees, and one atom of each site, with its Wyckoff position and fractional coordinates. Wave vectors and meshes refer to the primitive cell that was calculated, which isn't always the one printed. An atom's neighbours are those within 1.2 times the distance of its nearest, with each distance scaled by the two atoms' covalent radii, and any within the sum of those radii.

## Exchanges

The energy in eV to exchange two atoms and relax, from the cheapest to the dearest exchange tried:
In S1, in a cell of 50 atoms: V with Cu, 2.12 to 5.19; V with Y, 4.44 to 4.88; Cu with Y, 1.16 to 2.00.
In S2, in a cell of 50 atoms: V with Cu, 3.17 to 6.61; V with Y, 3.88 to 6.94; Cu with Y, 2.10 to 2.88.
In S3, in a cell of 50 atoms: V with Cu, 1.37 to 6.10; V with Y, 2.72 to 7.05; Cu with Y, 1.36 to 2.24.
In S4, in a cell of 50 atoms: V with Cu, 2.03 to 5.43; V with Y, 4.36 to 5.28; Cu with Y, 1.24 to 2.18.
In S5, in a cell of 50 atoms: V with Cu, 1.82 to 5.56; V with Y, 3.57 to 6.94; Cu with Y, 1.17 to 2.38.
In S6, in a cell of 50 atoms: V with Cu, 1.28 to 6.26; V with Y, 2.77 to 6.76; Cu with Y, 1.24 to 2.36.
In S7, in a cell of 50 atoms: V with Cu, 2.38 to 6.37; V with Y, 2.76 to 7.15; Cu with Y, 1.27 to 2.42.
In S8, in a cell of 50 atoms: V with Cu, 2.30 to 4.85; V with Y, 4.46 to 5.47; Cu with Y, 1.37 to 2.47.
In S9, in a cell of 50 atoms: V with Cu, 2.49 to 5.10; V with Y, 4.18 to 6.71; Cu with Y, 1.32 to 1.91.
In S10, in a cell of 50 atoms: V with Cu, 2.21 to 4.76; V with Y, 4.27 to 4.94; Cu with Y, 1.24 to 2.40.
In S11, in a cell of 50 atoms: V with Cu, 1.80 to 4.62; V with Y, 4.14 to 4.98; Cu with Y, 0.83 to 2.13.
In S12, in a cell of 50 atoms: V with Cu, 2.08 to 4.81; V with Y, 2.76 to 6.92; Cu with Y, 0.84 to 2.17.

## Competing phases

164 phases of these elements were relaxed in the same potential. They are known or predicted structures, some with an element swapped. The lowest mixture of them with the composition Y2V4Cu3O16, by shares of the atoms, with formation energies in eV per atom:
0.4800 of YVO4 (I41/amd), -3.1971
0.5200 of V2Cu3O8 (P21/c), -1.6052
The mixture's formation energy is -2.3693 and that of the lowest state of Y2V4Cu3O16 is -2.3416 eV per atom, so the crystal lies 27.7 meV/atom above the mixture at 0 K, without zero-point energy. At 0 K in this potential, Y2V4Cu3O16 is unstable against decomposition into YVO4 and V2Cu3O8. A competing phase that the list lacks would raise that height.

Other phases, with the space group that each started in, its formation energy in eV per atom and its height in meV per atom above that mixture's plane, which isn't unique, as the mixture has fewer phases than elements:
VCuO3 (R-3) -1.780, 0
Cu2O (Pn-3m) -0.535, 0
V6O13 (C2/m) -2.398, 0
V6O13 (P21/c) -2.398, 0
V2CuO6 (P-1) -1.969, +3
V2CuO6 (C2/m) -1.969, +3
V2Cu3O8 (P-1) -1.601, +4
VO2 (P21/c) -2.441, +6
V6Cu11O26 (P-1) -1.522, +6
V2Cu2O7 (P-1) -1.749, +7
V4O9 (Pnma) -2.368, +7
V3O7 (C2/c) -2.346, +8
VO2 (P42/mnm) -2.439, +8
V2Cu2O7 (C2/c) -1.747, +8
VCuO3 (Cm) -1.771, +8
V6O13 (Fmmm) -2.389, +9
V2Cu2O7 (Fdd2) -1.743, +13
V3O7 (I4/mmm) -2.340, +13
V9O17 (P-1) -2.468, +15
V8O15 (P-1) -2.473, +15
V9O17 (P-1) -2.467, +16
YVO4 (I41/a) -3.180, +17
V2Cu5O10 (P21/c) -1.394, +17
V7O13 (P-1) -2.477, +17
V6O11 (P-1) -2.483, +19
V5O9 (P-1) -2.494, +20
YV4Cu3O12 (Im-3) -2.199, +20
V5O9 (P-1) -2.494, +20
VCu3O4 (C2/c) -1.290, +23
V3O7 (Pmmn) -2.328, +26
V2O5 (Pmmn) -2.286, +28
Cu4O3 (I41/amd) -0.646, +28
V4O7 (P-1) -2.504, +29
V4Cu2O11 (C2/m) -1.968, +32
V2O5 (P21/m) -2.279, +35
VCu3O4 (I-42m) -1.278, +36
VCuO3 (Im-3) -1.741, +39
V4CuO11 (Cm) -2.083, +39
V4Cu3O12 (Im-3) -1.828, +43
V3O5 (C2/c) -2.520, +44
V3O5 (P21/c) -2.520, +44
V3Cu3O8 (R-3m) -1.755, +44
V3O5 (C2/c) -2.520, +45
CuO (Cccm) -0.734, +46
CuO (P42/mmc) -0.733, +46
CuO (C2/c) -0.733, +46
Cu (Fm-3m) 0.000, +47
Cu (P63/mmc) 0.003, +51
Cu (P63/mmc) 0.008, +55
V3CuO8 (C2/m) -2.033, +58
V2CuO4 (Fd-3m) -2.042, +62
V3CuO8 (Cm) -2.029, +62
VCuO3 (Cm) -1.711, +69
V2O5 (Pnma) -2.242, +72
V5O12 (P1) -2.262, +75
V6O11 (Cmcm) -2.424, +78
V5O12 (P21/c) -2.242, +95
V5O12 (C2) -2.238, +99
V3CuO8 (P213) -1.981, +110
V2O3 (C2/c) -2.523, +112
V2O3 (Ia-3) -2.516, +118
V5O12 (C2) -2.209, +128
Cu8O7 (Cm) -0.600, +130
Cu8O7 (C2) -0.590, +140
V5O8 (C2/m) -2.442, +149
Y2V2O7 (Fd-3m) -3.198, +152
V2O3 (C2/m) -2.439, +196
Y2V2O7 (C2/m) -3.128, +222
Y5V2O12 (C2/m) -3.502, +228
VCuO4 (Imma) -1.504, +231
VO3 (C2/m) -1.978, +235
YVO3 (Pnma) -3.298, +236
YCu2O4 (C2/c) -1.892, +244
YCu2O4 (I41/a) -1.892, +244
YCu3O4 (Pm-3n) -1.616, +259
V2Cu3O9 (P21/m) -1.328, +271
Y3VO7 (C2221) -3.473, +286
YCuO2 (P63/mmc) -2.682, +290
YCuO2 (R-3m) -2.681, +291
Y2Cu2O5 (Pna21) -2.517, +292
Y2VO5 (C2/c) -3.388, +301
Y3VO7 (Cmcm) -3.457, +303
Cu3O4 (P21/c) -0.568, +316
Y2Cu2O5 (Pnma) -2.484, +326
Y6Cu11O24 (P-1) -1.853, +334
V3O4 (Fd-3m) -2.373, +341
V3O4 (Pbcm) -2.364, +350
Y2CuO4 (Cmce) -3.015, +374
Y2CuO4 (I4/mmm) -3.004, +386
Y3VO6 (R-3) -3.597, +387
YCuO3 (Pbcm) -2.286, +394
Y4Cu7O16 (P-1) -1.819, +395
YCuO3 (Pnma) -2.264, +416
Cu3O4 (Ibam) -0.446, +438
Y3CuO6 (P-1) -3.110, +447
YCu7O12 (Im-3) -0.901, +463
YCuO3 (P63cm) -2.209, +470
Y2O3 (Ia-3) -3.956, +478
Cu2O3 (Fdd2) -0.433, +492
Y2O3 (C2/m) -3.923, +512
Y2O3 (P21/m) -3.915, +519
Y2O3 (R-3c) -3.906, +528
Cu2O3 (Ia-3) -0.381, +544
YO2 (C2/m) -3.313, +634
YCu13 (Fm-3c) -0.030, +644
YCu12 (I4/mmm) -0.070, +652
YCu11 (I41/amd) -0.065, +713
VO (Pm-3m) -2.126, +790
Y2Cu17 (R-3m) -0.110, +860
YCu6 (Pnma) -0.145, +1155
YCu6 (P21/c) -0.145, +1155
YCu5 (P6/mmm) -0.180, +1330
YCu5 (F-43m) -0.176, +1333
O2 (C2/m) 0.000, +1511
O2 (P41212) 0.000, +1511
Y6Cu23 (Fm-3m) -0.187, +1676
Y3Cu11 (Immm) -0.178, +1749
Y2Cu7 (R-3m) -0.178, +1818
YCu3 (Pmmn) -0.171, +2070
YCu3 (P63/mmc) -0.157, +2084
V3Cu2 (I4/mmm) 0.033, +2644
YCu2 (Imma) -0.247, +2724
YCu2 (P6/mmm) -0.230, +2742
YCu2 (P63/mmc) -0.167, +2804
V2Cu (P21/m) 0.057, +2952
Y3Cu5 (Cmcm) -0.236, +3101
V3Cu (Cmmm) 0.035, +3287
V3Cu (Pm-3n) 0.074, +3326
Y2Cu3 (Cmcm) -0.221, +3335
V8O (P42/mnm) -0.535, +3472
V5Cu (Cmmm) 0.067, +3675
V9Cu (Cmmm) 0.019, +3912
YCu (Pnma) -0.242, +4192
YCu (Cmcm) -0.231, +4203
YCu (Pm-3m) -0.226, +4207
Y3CuO (Cmcm) -1.367, +4236
V (Im-3m) 0.000, +4320
V (Fm-3m) 0.234, +4555
V (P63/mmc) 0.262, +4583
Y3Cu2 (Cmmm) -0.158, +5153
Y3Cu2 (P4/mbm) -0.151, +5160
Y5Cu3 (P4/mmm) -0.146, +5384
Y2Cu (Pnma) -0.153, +5743
Y7Cu3 (P63mc) -0.098, +6090
Y5Cu2 (C2/c) -0.114, +6199
Y3Cu (Pnma) -0.108, +6518
Y5Cu (P4/mmm) -0.037, +7321
Y8Cu (P-62m) -0.029, +7816
Y (P63/mmc) 0.000, +8820
Y (R-3m) 0.010, +8829
Y (P63/mmc) 0.017, +8836
Y (Fm-3m) 0.040, +8860

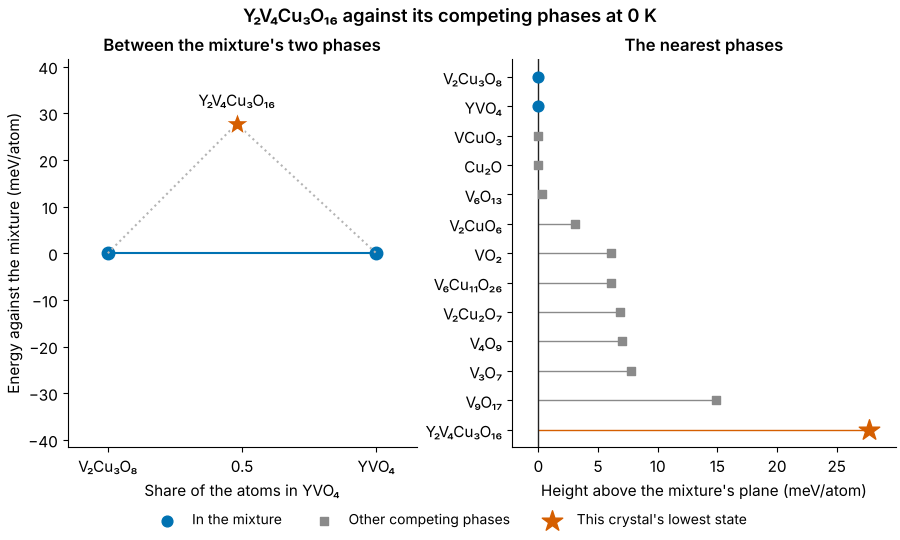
At 0 K the lowest state of Y2V4Cu3O16 lies 27.7 meV/atom above the lowest mixture of the competing phases that were tried, which by shares of the atoms is 52% V2Cu3O8 and 48% YVO4. On the right, the lowest form of each nearby phase is set against a plane through the mixture's energies. With fewer phases than elements that plane isn't unique, so the other phases' heights depend on its choice.

## The polymorphs against temperature

A polymorph is one ordered structure, or one framework with all its orderings, and states of nearly the same structure count as one. Its free energy is its static energy, with the free energy of its own orderings if it has any, plus harmonic vibrations, which for a framework are interpolated between those of up to three orderings. The symmetry copies of a framework's lowest ordering don't count as entropy in it. Polymorphs don't mix: at each temperature the crystal takes the one of lowest free energy. The harmonic estimate flatters floppy frameworks, above all when hot, and knows nothing of melting. Orderings are worked out for only a few frameworks at most, so any other polymorph has no entropy of mixing, and its free energy is an upper bound.

The polymorphs in order of free energy at 300 K, with the space group (at a tolerance of its own, so it can differ from the other tables') and the volume in Å³/atom of the lowest state, and the energy in meV per atom above the products: static, and then the free energy at 100, 300, 600 and 900 K:
S1, P-1, 11.64: +27.7; +27.1, +27.0, +26.8, +26.6
S2, P-1, 12.26: +28.7; +28.4, +27.3, +25.8, +24.3
S3, P1, 11.64: +28.9; +28.5, +28.5, +28.6, +28.8
S4, P1, 11.65: +29.4; +28.9, +28.7, +28.5, +28.3
S5, P-1, 11.63: +30.0; +29.6, +29.6, +29.8, +29.9
S6, P-1, 11.69: +30.9; +30.5, +30.4, +30.4, +30.4
S9, P-1, 12.67: +32.8; +32.3, +30.6, +28.1, +25.6
S7, P1, 11.71: +31.1; +30.8, +30.7, +30.7, +30.6
S8, P-1, 11.81: +31.9; +31.6, +31.1, +30.6, +30.1
S11, P1, 11.56: +36.0; +35.3, +35.1, +34.8, +34.5
S10, P1, 11.66: +35.6; +35.2, +35.2, +35.1, +35.1
S13, P1, 11.57: +37.6; +36.8, +36.4, +35.7, +35.0
S12, P-1, 11.57: +37.2; +36.7, +36.8, +37.1, +37.4
S155, P-1, 12.37: +63.9; +63.3, +62.0, +60.0, +58.1 (vibrations borrowed from the most alike state)

Would Y2V4Cu3O16 split into other compounds? At each temperature in K, its lowest polymorph, that polymorph's free energy in meV per atom above the products', so that it splits where this is positive, and the reaction:
0 (static): S1, +27.7; Y2V4Cu3O16 → 2 YVO4 + V2Cu3O8
100: S1, +27.1; Y2V4Cu3O16 → 2 YVO4 + V2Cu3O8
200: S1, +27.0; Y2V4Cu3O16 → 2 YVO4 + V2Cu3O8
300: S1, +27.0; Y2V4Cu3O16 → 2 YVO4 + V2Cu3O8
450: S2, +26.5; Y2V4Cu3O16 → 2 YVO4 + V2Cu3O8
600: S2, +25.8; Y2V4Cu3O16 → 2 YVO4 + V2Cu3O8
750: S2, +25.0; Y2V4Cu3O16 → 2 YVO4 + V2Cu3O8
900: S2, +24.3; 3 Y2V4Cu3O16 → 6 YVO4 + V2Cu5O10 + 2 V2Cu2O7

In this potential, at 100, 200, 300, 450, 600 and 750 K Y2V4Cu3O16 is unstable, and would split into V2Cu3O8 and YVO4; at 900 K it is unstable, and would split into V2Cu2O7, V2Cu5O10 and YVO4. The products are the lowest mixture of the competing phases at each temperature, as ordered harmonic solids or ideal gases at 1 bar. There are no liquids, so a temperature at which a gas appears is rough. They form no solid solutions, which flatters a hot crystal. Nothing here says how fast it would split.

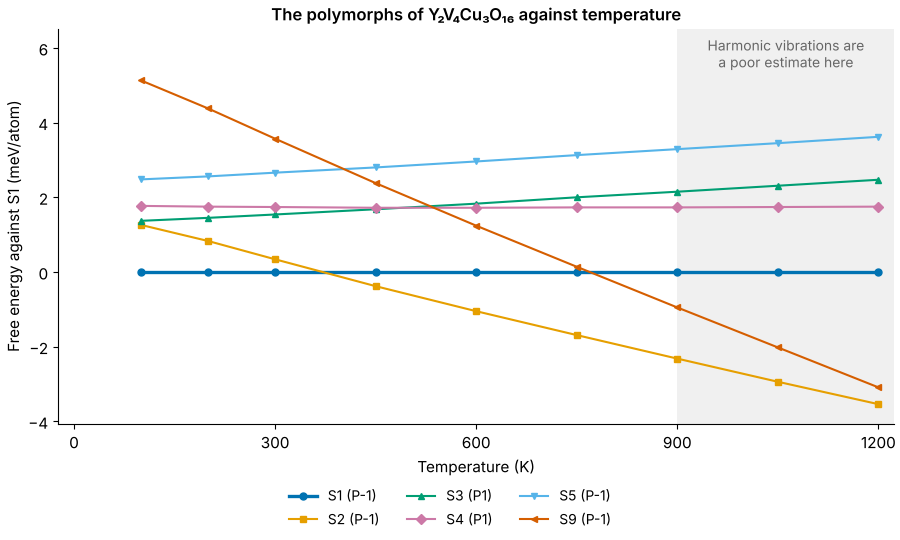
The free energies of the 6 polymorphs that come nearest to the lowest at some temperature up to 900 K, each with harmonic vibrations and any orderings of its own. The lowest is S1 from 100 to 300 K and S2 from 450 to 900 K. The next is S2 at 300 K, 0.3 meV/atom higher, and S9 at 900 K, 1.4 meV/atom higher.

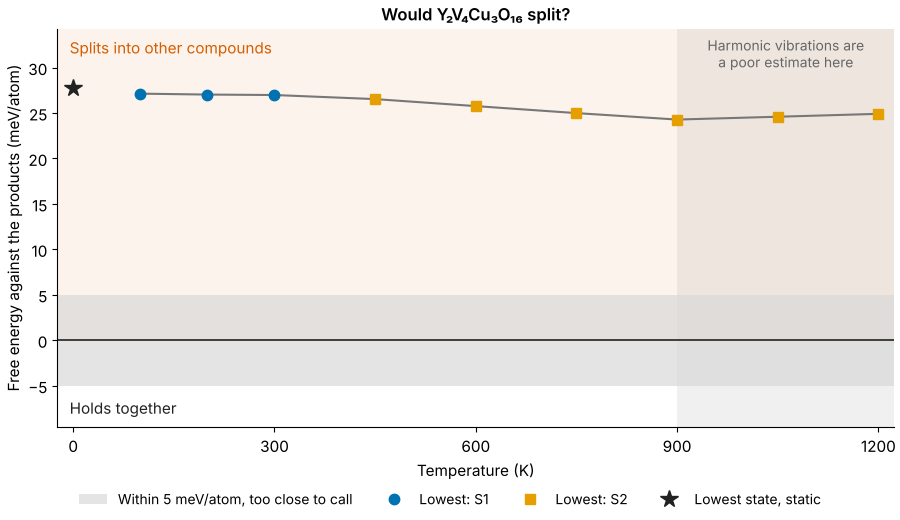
The free energy of the lowest polymorph against the lowest products at each temperature, in the learned potential with harmonic vibrations on both sides. It lies at +27.0 meV/atom at 300 K and +24.3 at 900 K. The products are V2Cu3O8 and YVO4 at 300 K, and V2Cu2O7, V2Cu5O10 and YVO4 at 900 K. They form no solid solutions, and nothing is allowed to melt.
